# Local structure and the atoms' vibrations: PoGeO3, polymorph S5

The nominal charges in PoGeO3 are Po +2, Ge +4 and O -2.

The potential here is PET-MAD (pet-mad-s v1.6.0), an open one that learned r²SCAN and covers these elements. It has no spin–orbit coupling, and no bar covers that. Po is given a mass of 208.98, and the heat and damage of radioactive decay are left out.

Total scattering and X-ray absorption fine structure see distances between atoms, blurred by vibration. Neighbours tend to move together, so the blur is less than their separate motions would give. For two atoms joined by the unit vector d, the mean square relative displacement is σ² = d·U₁·d + d·U₂·d − 2⟨(d·u₁)(d·u₂)⟩, where U is an atom's own mean square displacement and the last term is summed over all the phonons with their phases.

## Polymorph S5

The phonons are PET-MAD's, from a supercell of 300 atoms and a mesh of 14×8×8 wave vectors. Distances are those of its static structure, with no thermal expansion.

### Near contacts

Each row is a set of contacts that symmetry makes equal, in the first shell of its two elements. Two elements are listed if their shortest distance is within 1.25 times the larger of their nearest-neighbour distances. A shell ends at the widest gap in their distances that begins within 1.35 times the shortest. σ² is in Å². The last column is the share of the two atoms' separate motion at 300 K that their moving together removes.

| Pair | Length (Å) | In the primitive cell | σ² at 20 K | σ² at 100 K | σ² at 200 K | σ² at 300 K | σ² at 450 K | σ² at 600 K | Correlation |
| --- | --- | --- | --- | --- | --- | --- | --- | --- | --- |
| Ge–O | 1.721 | 1 | 0.0017 | 0.0017 | 0.0017 | 0.0018 | 0.0021 | 0.0025 | 92% |
| Ge–O | 1.722 | 1 | 0.0017 | 0.0017 | 0.0017 | 0.0018 | 0.0021 | 0.0025 | 92% |
| Ge–O | 1.741 | 1 | 0.0017 | 0.0018 | 0.0018 | 0.0019 | 0.0023 | 0.0027 | 91% |
| Ge–O | 1.744 | 1 | 0.0017 | 0.0017 | 0.0018 | 0.0019 | 0.0022 | 0.0026 | 91% |
| Ge–O | 1.745 | 1 | 0.0017 | 0.0017 | 0.0018 | 0.0019 | 0.0022 | 0.0026 | 91% |
| Ge–O | 1.745 | 1 | 0.0018 | 0.0018 | 0.0018 | 0.0019 | 0.0023 | 0.0027 | 91% |
| Ge–O | 1.749 | 1 | 0.0018 | 0.0018 | 0.0018 | 0.0019 | 0.0023 | 0.0027 | 92% |
| Ge–O | 1.749 | 1 | 0.0018 | 0.0018 | 0.0018 | 0.0019 | 0.0023 | 0.0027 | 92% |
| Ge–O | 1.755 | 1 | 0.0018 | 0.0018 | 0.0018 | 0.0020 | 0.0023 | 0.0028 | 91% |
| Ge–O | 1.755 | 1 | 0.0018 | 0.0018 | 0.0018 | 0.0020 | 0.0023 | 0.0028 | 91% |
| Ge–O | 1.755 | 1 | 0.0018 | 0.0018 | 0.0018 | 0.0020 | 0.0023 | 0.0027 | 92% |
| Ge–O | 1.756 | 1 | 0.0018 | 0.0018 | 0.0018 | 0.0020 | 0.0023 | 0.0027 | 92% |
| Ge–O | 1.759 | 1 | 0.0018 | 0.0018 | 0.0018 | 0.0020 | 0.0023 | 0.0027 | 89% |
| Ge–O | 1.759 | 1 | 0.0018 | 0.0018 | 0.0018 | 0.0020 | 0.0023 | 0.0027 | 89% |
| Ge–O | 1.765 | 1 | 0.0018 | 0.0018 | 0.0019 | 0.0020 | 0.0024 | 0.0028 | 89% |
| Ge–O | 1.765 | 1 | 0.0018 | 0.0018 | 0.0019 | 0.0020 | 0.0024 | 0.0028 | 89% |
| Po–O | 2.059 | 1 | 0.0022 | 0.0023 | 0.0025 | 0.0029 | 0.0037 | 0.0046 | 86% |
| Po–O | 2.061 | 1 | 0.0020 | 0.0021 | 0.0023 | 0.0027 | 0.0035 | 0.0043 | 89% |
| Po–O | 2.063 | 1 | 0.0022 | 0.0023 | 0.0025 | 0.0029 | 0.0037 | 0.0046 | 86% |
| Po–O | 2.069 | 1 | 0.0021 | 0.0021 | 0.0024 | 0.0028 | 0.0036 | 0.0045 | 88% |
| Po–O | 2.183 | 1 | 0.0026 | 0.0028 | 0.0033 | 0.0040 | 0.0054 | 0.0068 | 82% |
| Po–O | 2.188 | 1 | 0.0026 | 0.0028 | 0.0033 | 0.0041 | 0.0055 | 0.0069 | 82% |
| Po–O | 2.201 | 1 | 0.0027 | 0.0030 | 0.0038 | 0.0049 | 0.0067 | 0.0086 | 78% |
| Po–O | 2.207 | 1 | 0.0027 | 0.0030 | 0.0039 | 0.0050 | 0.0068 | 0.0087 | 77% |
| Po–O | 2.686 | 1 | 0.0039 | 0.0060 | 0.0096 | 0.0135 | 0.0195 | 0.0257 | 42% |
| Po–O | 2.687 | 1 | 0.0039 | 0.0059 | 0.0093 | 0.0131 | 0.0190 | 0.0249 | 42% |

Where a shell is narrow, a measurement sees its thermal σ² and the static variance of its lengths added together. By kind, and split at any gap of over 0.2 Å, these are:

| Pair | Contacts in the primitive cell | Mean length (Å) | Static variance (Å²) | Thermal σ² at 20 K (Å²) | At 300 K | Range of lengths (Å) | Range of σ² at 300 K |
| --- | --- | --- | --- | --- | --- | --- | --- |
| Ge–O | 16 | 1.749 | 0.0002 | 0.0018 | 0.0020 | 1.721 to 1.765 | 0.0018 to 0.0020 |
| Po–O from 2.06 Å | 8 | 2.129 | 0.0044 | 0.0024 | 0.0037 | 2.059 to 2.207 | 0.0027 to 0.0050 |
| Po–O from 2.69 Å | 2 | 2.686 | 0.0000 | 0.0039 | 0.0133 | 2.686 to 2.687 | 0.0131 to 0.0135 |

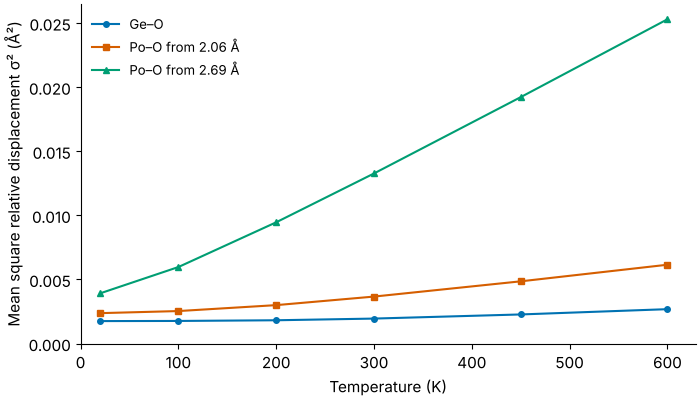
The mean σ² of each kind of near contact in S5. A stiff bond has a small value that rises slowly.

### Pair distribution

Every pair within 13.5 Å adds a Gaussian of variance σ² at its distance. With ρᵢⱼ(r) the pairs of two elements per Å and per atom, each counted from both of its atoms, ρ the atoms per Å³ and w an element's weight, G(r) = Σ wᵢ·wⱼ·ρᵢⱼ(r)/(⟨w⟩²·r) − 4πr·ρ. Here ρ = 1/18.244. For X-rays w is taken as the atomic number. At 300 K, in 1/Å²:

| r (Å) | X-rays |
| --- | --- |
| 1.20 | −0.83 |
| 1.30 | −0.90 |
| 1.40 | −0.96 |
| 1.50 | −1.03 |
| 1.60 | −1.09 |
| 1.70 | 0.34 |
| 1.80 | 0.12 |
| 1.90 | −1.28 |
| 2.00 | −0.72 |
| 2.10 | −0.13 |
| 2.20 | −0.55 |
| 2.30 | −1.32 |
| 2.40 | −1.63 |
| 2.50 | −1.64 |
| 2.60 | −1.53 |
| 2.70 | −1.42 |
| 2.80 | −1.10 |
| 2.90 | 1.24 |
| 3.00 | 2.08 |
| 3.10 | −0.30 |
| 3.20 | −1.60 |
| 3.30 | −1.68 |
| 3.40 | −1.07 |
| 3.50 | 0.83 |
| 3.60 | 2.89 |
| 3.70 | 3.04 |
| 3.80 | 0.56 |
| 3.90 | 0.12 |
| 4.00 | −0.10 |
| 4.10 | −0.45 |
| 4.20 | −0.43 |
| 4.30 | 0.40 |
| 4.40 | 1.63 |
| 4.50 | 2.11 |
| 4.60 | 1.20 |
| 4.70 | 0.05 |
| 4.80 | −0.62 |
| 4.90 | −0.91 |
| 5.00 | −0.84 |
| 5.10 | −0.41 |
| 5.20 | −0.25 |
| 5.30 | −0.47 |
| 5.40 | −0.57 |
| 5.50 | −0.40 |
| 5.60 | −0.20 |
| 5.70 | −0.05 |
| 5.80 | 0.24 |
| 5.90 | 0.58 |
| 6.00 | 0.15 |
| 6.10 | −0.67 |
| 6.20 | −0.83 |
| 6.30 | −0.33 |
| 6.40 | −0.04 |
| 6.50 | −0.16 |
| 6.60 | −0.28 |
| 6.70 | −0.34 |
| 6.80 | −0.26 |
| 6.90 | 0.12 |
| 7.00 | 0.85 |
| 7.10 | 1.31 |
| 7.20 | 1.37 |
| 7.30 | 1.06 |
| 7.40 | 0.15 |
| 7.50 | −0.86 |
| 7.60 | −1.37 |
| 7.70 | −1.41 |
| 7.80 | −1.05 |
| 7.90 | −0.46 |
| 8.00 | −0.08 |

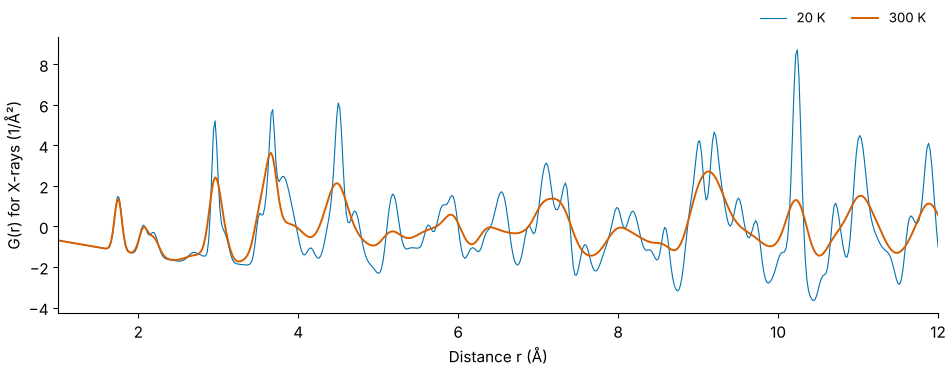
The reduced pair distribution function of S5 at 20 and 300 K, weighted for X-rays. The peaks' widths come from harmonic vibration alone, with no instrument's blur.

### Kinetic energies and isotopes

An atom's kinetic energy K is half of its share of every mode's energy, and its mean force constant is its mass times its mean square angular frequency. K exceeds the classical 3kT/2 by an amount that, when hot, goes as the force constant over the mass, so among one element's sites the stiffest draws the heavy isotopes most. Modes too soft to count elsewhere are given their classical energy here. For a nominal isotope one unit heavier than the element's mean mass m, whether or not it has one, ln β = (K/kT − 3/2)/(m + 1), to first order in the mass. For the first site below at 300 K that is (53.614/25.852 − 1.5)/(16.00 + 1) = 33.76×10⁻³. Between two phases at equilibrium the difference of their 1000 ln β is the vibrational part of the fractionation, per thousand. In the heaviest elements the nucleus's size matters more.

| Element | Atoms | Nearest neighbour (Å) | K at 20 K (meV) | K at 300 K | K at 600 K | Force constant (N/m) | 1000 ln β at 300 K | At 600 K |
| --- | --- | --- | --- | --- | --- | --- | --- | --- |
| O | 1 | 1.722 | 38.025 | 53.614 | 85.873 | 221 | 33.76 | 9.46 |
| O | 1 | 1.745 | 44.886 | 58.474 | 88.804 | 302 | 44.82 | 12.80 |
| O | 1 | 1.721 | 37.987 | 53.609 | 85.874 | 221 | 33.75 | 9.46 |
| O | 1 | 1.745 | 39.733 | 54.661 | 86.459 | 237 | 36.14 | 10.13 |
| O | 1 | 1.744 | 44.850 | 58.425 | 88.770 | 301 | 44.71 | 12.76 |
| O | 1 | 1.749 | 46.151 | 58.888 | 88.973 | 305 | 45.76 | 12.99 |
| O | 1 | 1.749 | 46.084 | 58.831 | 88.937 | 304 | 45.63 | 12.95 |
| O | 1 | 1.759 | 46.269 | 58.959 | 88.979 | 305 | 45.92 | 13.00 |
| O | 1 | 1.741 | 39.794 | 54.664 | 86.462 | 237 | 36.15 | 10.13 |
| O | 1 | 1.759 | 46.258 | 58.960 | 88.981 | 305 | 45.93 | 13.00 |
| O | 1 | 2.063 | 35.741 | 50.805 | 83.996 | 168 | 27.37 | 7.33 |
| O | 1 | 2.059 | 35.652 | 50.761 | 83.972 | 167 | 27.27 | 7.30 |
| Ge | 1 | 1.741 | 27.381 | 47.748 | 82.472 | 587 | 4.71 | 1.29 |
| Ge | 1 | 1.721 | 27.258 | 47.629 | 82.409 | 580 | 4.65 | 1.27 |
| Ge | 1 | 1.744 | 27.348 | 47.730 | 82.461 | 586 | 4.70 | 1.29 |
| Ge | 1 | 1.722 | 27.234 | 47.617 | 82.402 | 579 | 4.64 | 1.27 |
| Po | 1 | 2.059 | 11.433 | 40.561 | 78.482 | 311 | not calculated | not calculated |
| Po | 1 | 2.063 | 11.403 | 40.534 | 78.466 | 306 | not calculated | not calculated |
| Po | 1 | 2.950 | 6.369 | 39.231 | 77.784 | 76 | not calculated | not calculated |
| Po | 1 | 2.950 | 6.404 | 39.234 | 77.785 | 76 | not calculated | not calculated |

## Limits

The motion is harmonic, so the peaks are symmetric. These values have no error bar of their own. As relaxed in the potential, S5 has only the symmetry P1 within the tolerance used, so tensors' entries that DFT's P2_1 forbids, and small differences between its equal sites, shouldn't be trusted. This potential isn't exactly invariant under rotation, so that need not be a real distortion. With the force constants interpolated between the supercell's own wave vectors, S5 has imaginary modes down to 0.09i THz, which are left out of any sum that meets them. At q = (−2/39, −1/39, 2/39) in the conventional cell's reciprocal axes, interpolation gives 0.09i THz, and a supercell that holds that wave vector gives 0.14 THz. So that mode is an artefact of the interpolation. No separate long-range electric term is added to the phonons, so the splitting of longitudinal from transverse optical modes is missing at Γ and rough near it. No neutron scattering length is tabulated for Po in pymatgen, so no G(r) is given for neutrons.
